# Raman spectrum: MgAlAt5, polymorph S5

The nominal charges in MgAlAt5 are Mg +2, Al +3 and At -1.

## The Raman tensors

A vibration scatters light if it changes the polarisability. The modes are from r²SCAN+rVV10. Each allowed mode was frozen in, by 0.03 Å for the atom that moves most and in both senses, and ε∞ was calculated for both in r²SCAN, in our DFT code, on a mesh of 4×3×2 k-points. That was only the starting mesh: at a gap of 1.82 eV our DFT code was left to choose the final one, which needn't settle ε∞ itself, and a finer start needn't end on a finer mesh. The slope of the polarisability is V/4π times that of ε∞, and was averaged over the symmetry. This took the place of third-order perturbation theory, which was stopped at the time limit that had been set for it.

Our DFT code returned these values of ε∞, as xx, yy, zz, yz, xz and xy, with the normal coordinate Q in Å √amu:

| cm⁻¹ | Symmetry | Q | At +Q | At −Q |
| --- | --- | --- | --- | --- |
| 17.2 | Ag | 1.1482 | 4.804810 4.687523 4.466788 -0.000581 0.006457 0.000665 | 4.813813 4.677292 4.466310 -0.000550 0.009797 0.000712 |
| 18.0 | Ag | 1.2379 | 4.809135 4.682464 4.466613 -0.001224 0.008111 0.005473 | 4.809108 4.682371 4.466505 -0.000037 0.008124 -0.004038 |
| 27.5 | Ag | 1.2788 | 4.806969 4.684327 4.469228 -0.000873 0.007236 0.000942 | 4.811905 4.680740 4.464256 -0.000250 0.009155 0.000467 |
| 28.7 | Ag | 1.2603 | 4.800339 4.688551 4.469825 -0.001150 0.007084 0.001103 | 4.820850 4.676553 4.463158 -0.000074 0.009042 0.000326 |
| 29.6 | Ag | 1.0418 | 4.809993 4.682139 4.466701 -0.007589 0.008077 0.005199 | 4.808726 4.682827 4.467069 0.006352 0.007840 -0.003780 |
| 32.5 | Ag | 1.1969 | 4.808290 4.682957 4.461733 -0.000575 0.007452 0.000634 | 4.810542 4.682232 4.471545 -0.000579 0.008929 0.000799 |
| 36.3 | Ag | 0.9318 | 4.813070 4.683901 4.464856 -0.000871 0.012916 -0.000165 | 4.805939 4.681133 4.468148 -0.000272 0.003497 0.001608 |
| 37.1 | Ag | 1.2266 | 4.809535 4.683025 4.466868 -0.003201 0.007249 -0.009307 | 4.810136 4.683228 4.466472 0.002169 0.009207 0.010647 |
| 39.1 | Ag | 1.3265 | 4.809589 4.683044 4.467133 -0.003031 0.008662 0.006955 | 4.810203 4.683602 4.466548 0.001764 0.007388 -0.005563 |
| 41.5 | Ag | 0.9926 | 4.805334 4.679470 4.469649 -0.000048 0.012355 -0.001531 | 4.813465 4.686200 4.463595 -0.001145 0.003941 0.002950 |
| 44.1 | Ag | 1.3505 | 4.823030 4.691665 4.460121 -0.000501 -0.002340 -0.000174 | 4.797136 4.674421 4.474268 -0.000908 0.018249 0.001644 |
| 46.5 | Ag | 1.1515 | 4.809206 4.682234 4.466390 0.003823 0.008095 -0.000820 | 4.809021 4.682315 4.466444 -0.005041 0.008128 0.002254 |
| 47.1 | Ag | 1.1479 | 4.807335 4.684873 4.465905 -0.000654 0.004056 0.000784 | 4.810894 4.679634 4.466961 -0.000558 0.012107 0.000651 |
| 48.1 | Ag | 1.1809 | 4.808688 4.680888 4.466867 -0.000683 0.009611 0.000894 | 4.810388 4.683389 4.465467 -0.000523 0.006595 0.000508 |
| 49.0 | Ag | 1.1613 | 4.810048 4.683329 4.467290 -0.003593 0.008082 0.001260 | 4.809605 4.682917 4.466788 0.002489 0.008572 0.000234 |
| 53.2 | Ag | 1.0781 | 4.809553 4.689189 4.463453 0.014359 0.010069 0.005613 | 4.809316 4.677054 4.470922 -0.015586 0.006512 -0.004172 |
| 53.7 | Ag | 1.5229 | 4.810188 4.661511 4.482094 0.008883 -0.000240 0.003545 | 4.809805 4.706158 4.452461 -0.010026 0.016236 -0.002386 |
| 55.3 | Ag | 0.9975 | 4.810703 4.689981 4.462870 -0.002282 0.009149 -0.001340 | 4.808173 4.675184 4.469949 0.001121 0.007040 0.002776 |
| 57.0 | Ag | 1.0561 | 4.808522 4.692268 4.461285 0.003696 0.011880 0.003298 | 4.810286 4.673161 4.472503 -0.004929 0.004205 -0.001909 |
| 57.6 | Ag | 1.0333 | 4.808834 4.683172 4.466144 -0.001825 0.008670 -0.005214 | 4.810255 4.682685 4.467195 0.000663 0.007418 0.006550 |
| 60.2 | Ag | 1.3842 | 4.822062 4.682941 4.470440 -0.001030 0.007362 0.000885 | 4.800136 4.684559 4.464306 -0.000237 0.008967 0.000677 |
| 60.8 | Ag | 1.1830 | 4.803975 4.681682 4.465791 -0.002523 0.007449 0.000814 | 4.815627 4.683881 4.468472 0.001398 0.008738 0.000453 |
| 63.3 | Ag | 0.8873 | 4.811029 4.685717 4.467596 -0.002727 0.009642 0.000004 | 4.807848 4.680115 4.465944 0.001502 0.006741 0.001305 |
| 63.9 | Ag | 0.8763 | 4.808612 4.683827 4.465718 -0.001461 0.008103 0.000553 | 4.810617 4.681367 4.467431 0.000262 0.007954 0.000897 |
| 70.7 | Ag | 1.0611 | 4.810688 4.683678 4.466996 -0.001774 0.007919 -0.010193 | 4.810857 4.683804 4.467489 0.000513 0.007983 0.011475 |
| 74.8 | Ag | 1.0004 | 4.807668 4.682146 4.466319 0.000270 0.007825 -0.000100 | 4.811333 4.684272 4.467403 -0.001423 0.008465 0.001460 |
| 79.5 | Ag | 1.1901 | 4.810146 4.683211 4.466593 -0.000904 0.008116 -0.000225 | 4.810349 4.683342 4.466565 -0.000327 0.008207 0.001532 |
| 80.3 | Ag | 1.1684 | 4.823385 4.696328 4.510057 -0.000532 0.008328 0.000664 | 4.795633 4.669050 4.424326 -0.000670 0.007878 0.000684 |
| 99.5 | Ag | 1.4074 | 4.852194 4.744360 4.538995 -0.000728 0.007321 0.000779 | 4.769745 4.625761 4.399493 -0.000423 0.008870 0.000670 |
| 103.7 | Ag | 1.2728 | 4.811850 4.685630 4.468586 0.002866 0.008012 0.003701 | 4.811345 4.684929 4.467263 -0.004010 0.008226 -0.002350 |
| 152.0 | Ag | 0.2176 | 4.809169 4.682071 4.466219 -0.000496 0.008140 0.000598 | 4.809262 4.682439 4.466455 -0.000637 0.008151 0.000774 |
| 185.9 | Ag | 0.2151 | 4.809102 4.682368 4.466405 -0.000569 0.008018 0.000667 | 4.809257 4.682329 4.466323 -0.000569 0.008096 0.000713 |
| 187.7 | Ag | 0.3304 | 4.808179 4.684607 4.464920 -0.000624 0.009898 0.000678 | 4.810200 4.680204 4.467829 -0.000652 0.006525 0.000695 |
| 204.2 | Ag | 0.2132 | 4.809042 4.682646 4.466665 -0.000554 0.007921 0.000691 | 4.809384 4.682205 4.466118 -0.000632 0.008319 0.000731 |
| 251.9 | Ag | 0.3209 | 4.809432 4.682642 4.466603 0.000380 0.008123 -0.000411 | 4.809534 4.682755 4.466615 -0.001481 0.008199 0.001836 |
| 265.1 | Ag | 0.3278 | 4.809541 4.682932 4.466694 -0.002804 0.008050 0.002629 | 4.809467 4.682780 4.466485 0.001530 0.008142 -0.001163 |
| 294.0 | Ag | 0.3257 | 4.797885 4.675423 4.458397 -0.000603 0.007286 0.000700 | 4.821589 4.690449 4.475193 -0.000595 0.009054 0.000672 |
| 367.9 | Ag | 0.3226 | 4.809272 4.682510 4.466709 -0.000978 0.008162 0.000279 | 4.809590 4.682835 4.466843 -0.000214 0.008198 0.001025 |
| 390.6 | Ag | 0.3220 | 4.803820 4.675062 4.471137 -0.000613 0.008190 0.000646 | 4.815393 4.690414 4.463211 -0.000658 0.007941 0.000697 |

So the Raman tensors, in Å²/√amu, are as follows, with one for each partner of a degenerate mode.

| cm⁻¹ | Symmetry | xx | yy | zz | yz | xz | xy |
| --- | --- | --- | --- | --- | --- | --- | --- |
| 17.2 | Ag | -0.358 | 0.407 | 0.019 | -0.001 | -0.133 | -0.002 |
| 18.0 | Ag | 0.001 | 0.003 | 0.004 | -0.044 | 0.000 | 0.351 |
| 27.5 | Ag | -0.176 | 0.128 | 0.177 | -0.022 | -0.068 | 0.017 |
| 28.7 | Ag | -0.742 | 0.434 | 0.241 | -0.039 | -0.071 | 0.028 |
| 29.6 | Ag | 0.055 | -0.030 | -0.016 | -0.610 | 0.010 | 0.393 |
| 32.5 | Ag | -0.086 | 0.028 | -0.374 | 0.000 | -0.056 | -0.006 |
| 36.3 | Ag | 0.349 | 0.136 | -0.161 | -0.029 | 0.461 | -0.087 |
| 37.1 | Ag | -0.022 | -0.008 | 0.015 | -0.200 | -0.073 | -0.742 |
| 39.1 | Ag | -0.021 | -0.019 | 0.020 | -0.165 | 0.044 | 0.431 |
| 41.5 | Ag | -0.374 | -0.309 | 0.278 | 0.050 | 0.387 | -0.206 |
| 44.1 | Ag | 0.875 | 0.583 | -0.478 | 0.014 | -0.696 | -0.061 |
| 46.5 | Ag | 0.007 | -0.003 | -0.002 | 0.351 | -0.001 | -0.122 |
| 47.1 | Ag | -0.141 | 0.208 | -0.042 | -0.004 | -0.320 | 0.005 |
| 48.1 | Ag | -0.066 | -0.097 | 0.054 | -0.006 | 0.117 | 0.015 |
| 49.0 | Ag | 0.017 | 0.016 | 0.020 | -0.239 | -0.019 | 0.040 |
| 53.2 | Ag | 0.010 | 0.514 | -0.316 | 1.267 | 0.151 | 0.414 |
| 53.7 | Ag | 0.011 | -1.338 | 0.888 | 0.566 | -0.494 | 0.178 |
| 55.3 | Ag | 0.116 | 0.677 | -0.324 | -0.156 | 0.096 | -0.188 |
| 57.0 | Ag | -0.076 | 0.825 | -0.485 | 0.373 | 0.332 | 0.225 |
| 57.6 | Ag | -0.063 | 0.022 | -0.046 | -0.110 | 0.055 | -0.519 |
| 60.2 | Ag | 0.723 | -0.053 | 0.202 | -0.026 | -0.053 | 0.007 |
| 60.8 | Ag | -0.449 | -0.085 | -0.103 | -0.151 | -0.050 | 0.014 |
| 63.3 | Ag | 0.164 | 0.288 | 0.085 | -0.217 | 0.149 | -0.067 |
| 63.9 | Ag | -0.104 | 0.128 | -0.089 | -0.090 | 0.008 | -0.018 |
| 70.7 | Ag | -0.007 | -0.005 | -0.021 | -0.098 | -0.003 | -0.932 |
| 74.8 | Ag | -0.167 | -0.097 | -0.049 | 0.077 | -0.029 | -0.071 |
| 79.5 | Ag | -0.008 | -0.005 | 0.001 | -0.022 | -0.003 | -0.067 |
| 80.3 | Ag | 1.084 | 1.065 | 3.347 | 0.005 | 0.018 | -0.001 |
| 99.5 | Ag | 2.673 | 3.844 | 4.522 | -0.010 | -0.050 | 0.004 |
| 103.7 | Ag | 0.018 | 0.025 | 0.047 | 0.246 | -0.008 | 0.217 |
| 152.0 | Ag | -0.020 | -0.077 | -0.049 | 0.030 | -0.002 | -0.037 |
| 185.9 | Ag | -0.033 | 0.008 | 0.017 | 0.000 | -0.017 | -0.010 |
| 187.7 | Ag | -0.279 | 0.608 | -0.402 | 0.004 | 0.466 | -0.002 |
| 204.2 | Ag | -0.073 | 0.094 | 0.117 | 0.017 | -0.085 | -0.009 |
| 251.9 | Ag | -0.014 | -0.016 | -0.002 | 0.265 | -0.011 | -0.319 |
| 265.1 | Ag | 0.010 | 0.021 | 0.029 | -0.603 | -0.013 | 0.528 |
| 294.0 | Ag | -3.321 | -2.105 | -2.353 | -0.001 | -0.248 | 0.004 |
| 367.9 | Ag | -0.045 | -0.046 | -0.019 | -0.108 | -0.005 | -0.106 |
| 390.6 | Ag | -1.640 | -2.175 | 1.123 | 0.006 | 0.035 | -0.007 |

## The lines of a powder

A powder sees only a tensor's mean a and its anisotropy γ, summed in squares over any partners. The activity, here for each primitive cell, is 45a² + 7γ², and the depolarisation ratio is 3γ²/(45a² + 4γ²), which is 0.75 unless the mode keeps the whole symmetry. For the strongest line, at 100 cm⁻¹ (Ag), a² = 13.5401 and γ² = 2.6342 Å⁴/amu, so 45a² + 7γ² = 627.74. A line's area is the activity times (ν₀ − ν)⁴ (n + 1)/ν, where ν₀ is the laser's 18,797 cm⁻¹ and n is the mode's occupation, here 1.634 at 300 K. As the share of the light that is sent straight back, this line's is 1034 × 10⁻⁹ per cm and steradian.

| cm⁻¹ | Symmetry | a² | γ² | Activity (Å⁴/amu) | Depolarisation | Area (strongest = 100) | Kinetic energy and motion |
| --- | --- | --- | --- | --- | --- | --- | --- |
| 17.2 | Ag | 0.0005 | 0.491 | 3.46 | 0.74 | 15.5 | At 96% |
| 18.0 | Ag | 0 | 0.374 | 2.62 | 0.75 | 10.7 | At 96% |
| 27.5 | Ag | 0.0019 | 0.126 | 0.968 | 0.64 | 1.7 | At 97% |
| 28.7 | Ag | 0.0005 | 1.22 | 8.54 | 0.75 | 14.2 | At 97% |
| 29.6 | Ag | 0 | 1.59 | 11.1 | 0.75 | 17.4 | At 97% |
| 32.5 | Ag | 0.0208 | 0.138 | 1.90 | 0.28 | 2.5 | At 98% |
| 36.3 | Ag | 0.0116 | 0.860 | 6.55 | 0.65 | 6.9 | At 99% |
| 37.1 | Ag | 0 | 1.79 | 12.5 | 0.75 | 12.7 | At 97% |
| 39.1 | Ag | 0 | 0.645 | 4.52 | 0.75 | 4.1 | At 99% |
| 41.5 | Ag | 0.0182 | 0.971 | 7.62 | 0.62 | 6.2 | At 95% |
| 44.1 | Ag | 0.107 | 2.98 | 25.7 | 0.53 | 18.6 | At 98% |
| 46.5 | Ag | 0 | 0.415 | 2.90 | 0.75 | 1.9 | At 100% |
| 47.1 | Ag | 0.0001 | 0.405 | 2.84 | 0.75 | 1.8 | At 100% |
| 48.1 | Ag | 0.0013 | 0.0605 | 0.482 | 0.60 | 0.3 | At 100% |
| 49.0 | Ag | 0.0003 | 0.177 | 1.25 | 0.74 | 0.7 | At 96% |
| 53.2 | Ag | 0.0048 | 5.92 | 41.7 | 0.74 | 21.1 | At 98% |
| 53.7 | Ag | 0.0213 | 5.56 | 39.9 | 0.72 | 19.9 | At 97% |
| 55.3 | Ag | 0.0244 | 0.961 | 7.83 | 0.58 | 3.7 | At 99% |
| 57.0 | Ag | 0.0078 | 2.25 | 16.1 | 0.72 | 7.2 | At 97% |
| 57.6 | Ag | 0.0009 | 0.861 | 6.06 | 0.74 | 2.7 | At 99% |
| 60.2 | Ag | 0.0844 | 0.480 | 7.16 | 0.25 | 2.9 | At 95% |
| 60.8 | Ag | 0.0452 | 0.203 | 3.45 | 0.21 | 1.4 | At 98% |
| 63.3 | Ag | 0.0320 | 0.253 | 3.21 | 0.31 | 1.2 | At 94% |
| 63.9 | Ag | 0.0005 | 0.0760 | 0.554 | 0.70 | 0.2 | At 99% |
| 70.7 | Ag | 0.0001 | 2.63 | 18.4 | 0.75 | 5.5 | At 96% |
| 74.8 | Ag | 0.0109 | 0.0461 | 0.814 | 0.20 | 0.2 | At 100% |
| 79.5 | Ag | 0 | 0.0152 | 0.107 | 0.74 | 0.0 | At 100% |
| 80.3 | Ag | 3.36 | 5.17 | 187 | 0.09 | 44.1 | At 100% |
| 99.5 | Ag | 13.5 | 2.63 | 628 | 0.01 | 100.0 | At 99% |
| 103.7 | Ag | 0.0009 | 0.324 | 2.31 | 0.73 | 0.3 | At 99% |
| 152.0 | Ag | 0.0024 | 0.0092 | 0.171 | 0.19 | 0.0 | Mg 92% |
| 185.9 | Ag | 0 | 0.0033 | 0.0231 | 0.74 | 0.0 | Mg 95% |
| 187.7 | Ag | 0.0006 | 1.56 | 11.0 | 0.75 | 0.6 | Al 89% |
| 204.2 | Ag | 0.0021 | 0.0552 | 0.482 | 0.52 | 0.0 | Mg 96% |
| 251.9 | Ag | 0.0001 | 0.517 | 3.62 | 0.75 | 0.1 | Al 94% |
| 265.1 | Ag | 0.0004 | 1.93 | 13.5 | 0.75 | 0.4 | Al 90% |
| 294.0 | Ag | 6.72 | 1.42 | 312 | 0.01 | 8.1 | Al 92% |
| 367.9 | Ag | 0.0013 | 0.0692 | 0.545 | 0.62 | 0.0 | Al 93% |
| 390.6 | Ag | 0.805 | 9.40 | 102 | 0.38 | 1.7 | Al 93% |

The Raman tensors are static ones, which hold for a laser well below the crystal's electronic transitions. On its k-mesh, r²SCAN+rVV10 gives 1.82 eV for both the gap and the smallest direct gap. The r²SCAN run for the field gives a gap of 1.86 eV on its own mesh. The laser's 2.33 eV is above every gap calculated here, so the crystal is likely to absorb the light and scatter it resonantly.

These gaps are only a guide to where absorption starts, since semilocal functionals tend to make gaps too small, a k-mesh can miss the band edges, and excitons are left out. The modes' frequencies and symmetries don't depend on the laser, but the strengths are those of scattering far from resonance, and a spectrum measured with this laser may have different ones.

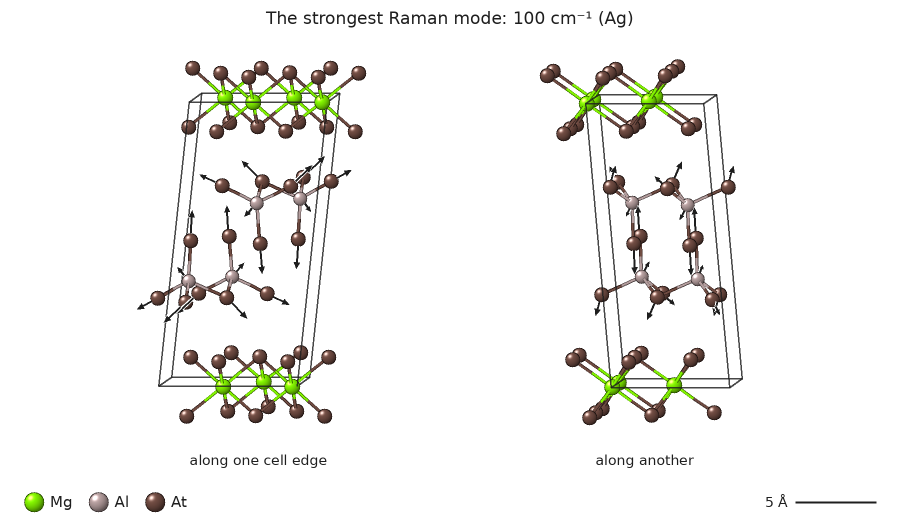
The strongest Raman mode of polymorph S5 of MgAlAt5, at 100 cm⁻¹ (Ag). Its kinetic energy and motion: At 99%. The arrows give the atoms' displacements, much enlarged and seen along two edges of the cell. Those under 15% of the largest are left out.

With each line a Lorentzian of 6 cm⁻¹, an assumed width, the spectrum's peaks are as follows, in % of the tallest.

| cm⁻¹ | Height |
| --- | --- |
| 18 | 29.1 |
| 29 | 39.6 |
| 37 | 34.2 |
| 44 | 35.0 |
| 54 | 53.0 |
| 71 | 13.6 |
| 80 | 47.6 |
| 100 | 100.0 |
| 188 | 0.8 |
| 252 | 0.3 |
| 265 | 0.6 |
| 294 | 8.0 |
| 390 | 1.8 |

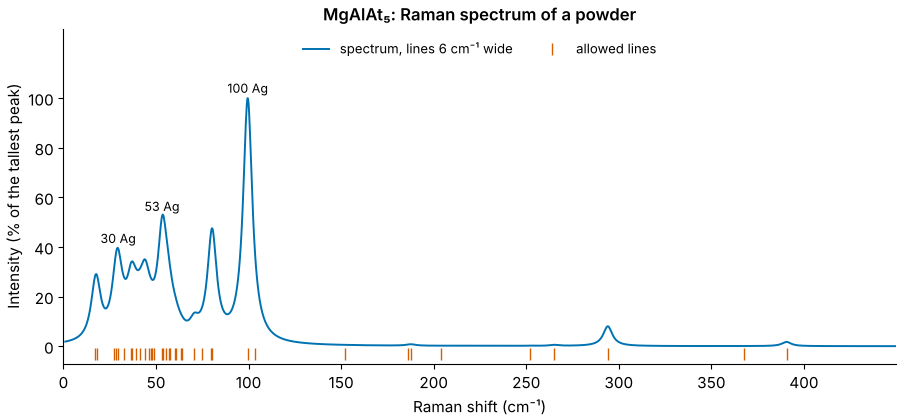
The Stokes Raman spectrum of a powder of polymorph S5 of MgAlAt5, for a laser at 532 nm and 300 K, with resonance left out, with an assumed width of 6 cm⁻¹. The ticks mark every real line that symmetry allows.

## Error bars

Strong modes were repeated from a mesh of 5×4×2, which returned:

| cm⁻¹ | Symmetry | Q | At +Q | At −Q |
| --- | --- | --- | --- | --- |
| 99.5 | Ag | 1.4074 | 4.852908 4.744563 4.538940 -0.000673 0.007250 0.000702 | 4.770256 4.626056 4.399419 -0.000425 0.008804 0.000602 |
| 53.2 | Ag | 1.0781 | 4.810238 4.689384 4.463441 0.014361 0.010019 0.005577 | 4.810219 4.677299 4.471034 -0.015549 0.006487 -0.004241 |

Of its k-points, the first of these modes' main run printed:

```
solved inside a basis spanned on kpoints, on 8×6×4 k-points, taken by the longest dipole's decay: ε∞ is read to err by 2.4e-2, Z* by 1.6e-1 e
```

Of its k-points, its repeat printed:

```
solved inside a basis spanned on kpoints, on 8×6×4 k-points, taken by the longest dipole's decay: ε∞ is read to err by 2.5e-2, Z* by 1.6e-1 e
```

For the mode at 100 cm⁻¹ (Ag), the tensor above, which is averaged over the symmetry, has a summed square of 42.38 Å⁴/amu. Times (8πQ/V)², with V = 1146.61 Å³, that is 0.04033 for the change in ε∞. The repeat gives 0.04035, which differs by 1%, rounded up. For the mode at 53 cm⁻¹ (Ag), the tensor above, which is averaged over the symmetry, has a summed square of 3.964 Å⁴/amu. Times (8πQ/V)², with V = 1146.61 Å³, that is 0.002213 for the change in ε∞. The repeat gives 0.002211, which differs by 1%, rounded up. The areas are uncertain by about as much.

The error bars are numerical, and rounded up. They leave out the functional's own error, which is usually the larger, and all effects of temperature.

```
Our DFT code, r²SCAN, ε∞ of a frozen mode: 28 atoms (P-1 at rest), 4×3×2 k-points, 500 eV, 17.2 min (median of 78 runs) on one NVIDIA H100 GPU
Our DFT code, r²SCAN, ε∞ of a frozen mode, from a finer mesh: 28 atoms (P-1 at rest), 5×4×2 k-points, 500 eV, 20.0 min (median of 4 runs) on one NVIDIA H100 GPU
```

## Limits

The polarisability is the static one. Widths are assumed, and overtones and longitudinal lines are left out.
